# The melt: density, structure, diffusion, conductivity and viscosity: Cs3MgZnNiF9, polymorph F1

The nominal charges in Cs3MgZnNiF9 are Cs +1, Mg +2, Zn +2, Ni +2 and F -1.

Classical molecular dynamics of the melt in a learned interatomic potential, with diffusion from mean squared displacements and viscosity from the Green–Kubo relation. A melt has no memory of a polymorph, so this holds for the composition. The box holds 360 atoms for 82 ps, so the melt cannot part into two liquids or lose a gas as a real one might, and diffusion in so small a box is somewhat too slow. The nuclei are classical, and the potential has no explicit electrons.

A box of 360 atoms was melted at 1800 K and drawn out into a cube. Copies were run at 1.05, 1.2 and 1.35 times 1180 K, from which a slab of polymorph F1 showed signs of melting beside its melt in the runs on the crystal. The melting point may lie well below that. Each settled for 12 ps and was measured for 20 ps at zero pressure, and then ran for 50 ps at its mean volume with a weak thermostat. The time step was 2 fs.

A run is left out if it swelled to over 2.5 times the volume of the crystal at rest, as when something boils off, or if its volume drifted steadily by over 6% from the first three tenths of the measured stretch to the last three. So is any run hotter than one that swelled.

| T (K) | Volume over the crystal's | Drift (%) | Kept |
| --- | --- | --- | --- |
| 1240 | 1.54 ± 0.02 | 0.6 | yes |
| 1420 | 1.66 ± 0.06 | 8.8 | no |
| 1590 | 1.78 ± 0.05 | -1.3 | no |

## Density and heat capacity

The enthalpy is measured from the crystal at rest, whose volume is 15.88 Å³ per atom. Errors are from five blocks, and are doubled, since a melt's blocks are correlated. The density is 1.66054 × 47.872/V, where 47.872 is the mean atomic mass.

| T set (K) | T found (K) | Enthalpy (meV/atom) | V (Å³/atom) | Density (g/cm³) |
| --- | --- | --- | --- | --- |
| 1240 | 1256 | 509.3 ± 3.6 | 24.53 ± 0.38 | 3.240 ± 0.050 |

A melt that is still settling, or boiling, shows a drift. These are successive tenths of each measured stretch, as the enthalpy and V.

| Tenth | 1240 K |
| --- | --- |
| 1 | 500.4, 23.85 |
| 2 | 510.9, 24.38 |
| 3 | 506.5, 24.20 |
| 4 | 512.6, 25.04 |
| 5 | 513.1, 24.75 |
| 6 | 515.3, 25.12 |
| 7 | 509.7, 25.16 |
| 8 | 514.9, 24.70 |
| 9 | 509.2, 23.92 |
| 10 | 500.6, 24.21 |

## Structure

g(r) is the density of one element's atoms at a distance r from another's, over their mean density. It was gathered in steps of 0.05 Å, and is printed in steps of 0.1 Å from the first that isn't empty.

At 1240 K:

| r (Å) | F–F | F–Mg | F–Ni | F–Zn | F–Cs | Mg–Mg | Mg–Ni | Mg–Zn | Mg–Cs | Ni–Ni | Ni–Zn | Ni–Cs | Zn–Zn | Zn–Cs | Cs–Cs |
| --- | --- | --- | --- | --- | --- | --- | --- | --- | --- | --- | --- | --- | --- | --- | --- |
| 1.55 | 0 | 0.02 | 0 | 0 | 0 | 0 | 0 | 0 | 0 | 0 | 0 | 0 | 0 | 0 | 0 |
| 1.65 | 0 | 0.48 | 0.15 | 0.26 | 0 | 0 | 0 | 0 | 0 | 0 | 0 | 0 | 0 | 0 | 0 |
| 1.75 | 0 | 4.61 | 2.90 | 3.89 | 0 | 0 | 0 | 0 | 0 | 0 | 0 | 0 | 0 | 0 | 0 |
| 1.85 | 0 | 10.63 | 9.61 | 10.25 | 0 | 0 | 0 | 0 | 0 | 0 | 0 | 0 | 0 | 0 | 0 |
| 1.95 | 0 | 10.53 | 11.33 | 10.53 | 0 | 0 | 0 | 0 | 0 | 0 | 0 | 0 | 0 | 0 | 0 |
| 2.05 | 0 | 6.52 | 7.36 | 5.83 | 0 | 0 | 0 | 0 | 0 | 0 | 0 | 0 | 0 | 0 | 0 |
| 2.15 | 0.02 | 3.53 | 4.12 | 2.77 | 0 | 0 | 0 | 0 | 0 | 0 | 0 | 0 | 0 | 0 | 0 |
| 2.25 | 0.10 | 1.70 | 1.86 | 1.36 | 0.01 | 0 | 0.02 | 0 | 0 | 0 | 0 | 0 | 0 | 0 | 0 |
| 2.35 | 0.33 | 0.92 | 1.00 | 0.73 | 0.09 | 0 | 0 | 0 | 0 | 0.07 | 0 | 0 | 0 | 0 | 0 |
| 2.45 | 0.74 | 0.63 | 0.57 | 0.41 | 0.34 | 0 | 0.05 | 0.02 | 0 | 0.13 | 0.05 | 0 | 0.03 | 0 | 0 |
| 2.55 | 1.24 | 0.36 | 0.38 | 0.28 | 0.81 | 0.06 | 0.18 | 0.05 | 0 | 0.33 | 0.16 | 0 | 0.03 | 0 | 0 |
| 2.65 | 1.69 | 0.28 | 0.28 | 0.28 | 1.48 | 0.44 | 0.54 | 0.14 | 0 | 0.86 | 0.17 | 0 | 0.03 | 0 | 0 |
| 2.75 | 2.02 | 0.28 | 0.25 | 0.24 | 2.04 | 0.64 | 1.07 | 0.26 | 0 | 1.34 | 0.65 | 0 | 0.26 | 0.01 | 0 |
| 2.85 | 2.19 | 0.26 | 0.23 | 0.22 | 2.25 | 1.51 | 1.83 | 0.67 | 0.01 | 1.39 | 1.19 | 0.01 | 0.36 | 0.02 | 0 |
| 2.95 | 2.23 | 0.24 | 0.24 | 0.25 | 2.25 | 2.33 | 2.56 | 0.95 | 0.03 | 2.04 | 1.61 | 0.04 | 0.54 | 0.03 | 0 |
| 3.05 | 2.11 | 0.28 | 0.21 | 0.27 | 2.11 | 2.68 | 2.94 | 1.41 | 0.05 | 1.97 | 1.75 | 0.09 | 0.94 | 0.17 | 0.01 |
| 3.15 | 1.85 | 0.29 | 0.25 | 0.30 | 1.84 | 3.03 | 3.25 | 1.52 | 0.12 | 1.71 | 1.88 | 0.23 | 0.98 | 0.33 | 0.01 |
| 3.25 | 1.58 | 0.35 | 0.24 | 0.29 | 1.61 | 2.72 | 2.92 | 1.48 | 0.25 | 1.49 | 1.92 | 0.42 | 1.09 | 0.47 | 0.04 |
| 3.35 | 1.33 | 0.38 | 0.34 | 0.31 | 1.43 | 2.82 | 2.51 | 1.71 | 0.48 | 1.56 | 1.73 | 0.72 | 1.27 | 0.81 | 0.12 |
| 3.45 | 1.13 | 0.47 | 0.36 | 0.39 | 1.22 | 2.82 | 2.33 | 1.75 | 0.77 | 1.47 | 1.71 | 1.02 | 1.51 | 1.12 | 0.21 |
| 3.55 | 0.95 | 0.50 | 0.49 | 0.43 | 1.10 | 3.07 | 2.42 | 1.67 | 1.10 | 1.15 | 1.87 | 1.48 | 1.78 | 1.53 | 0.37 |
| 3.65 | 0.88 | 0.62 | 0.55 | 0.47 | 1.02 | 2.53 | 2.26 | 1.82 | 1.43 | 1.12 | 1.64 | 1.72 | 1.46 | 1.92 | 0.58 |
| 3.75 | 0.81 | 0.69 | 0.61 | 0.54 | 0.90 | 2.23 | 2.07 | 1.53 | 1.82 | 1.23 | 1.39 | 2.09 | 1.35 | 2.23 | 0.76 |
| 3.85 | 0.80 | 0.80 | 0.74 | 0.59 | 0.87 | 1.82 | 1.60 | 1.15 | 2.17 | 0.98 | 1.26 | 2.17 | 1.29 | 2.25 | 0.94 |
| 3.95 | 0.77 | 0.92 | 0.86 | 0.67 | 0.81 | 1.20 | 1.20 | 0.93 | 2.25 | 0.92 | 0.96 | 2.32 | 0.89 | 2.33 | 1.08 |
| 4.05 | 0.75 | 0.99 | 0.93 | 0.75 | 0.80 | 0.76 | 0.91 | 0.64 | 2.43 | 0.74 | 0.72 | 2.35 | 0.60 | 2.29 | 1.15 |
| 4.15 | 0.70 | 1.08 | 1.06 | 0.87 | 0.77 | 0.60 | 0.55 | 0.60 | 2.08 | 0.41 | 0.65 | 2.27 | 0.42 | 2.31 | 1.27 |
| 4.25 | 0.69 | 1.21 | 1.17 | 0.88 | 0.79 | 0.41 | 0.52 | 0.40 | 2.10 | 0.28 | 0.43 | 2.08 | 0.39 | 2.22 | 1.38 |
| 4.35 | 0.69 | 1.30 | 1.21 | 0.99 | 0.78 | 0.46 | 0.45 | 0.40 | 1.93 | 0.34 | 0.37 | 2.02 | 0.37 | 2.04 | 1.42 |
| 4.45 | 0.69 | 1.31 | 1.26 | 1.07 | 0.78 | 0.32 | 0.42 | 0.29 | 1.94 | 0.27 | 0.33 | 1.78 | 0.36 | 1.95 | 1.48 |
| 4.55 | 0.72 | 1.37 | 1.22 | 1.13 | 0.80 | 0.37 | 0.36 | 0.33 | 1.70 | 0.30 | 0.36 | 1.56 | 0.28 | 1.77 | 1.47 |
| 4.65 | 0.77 | 1.36 | 1.20 | 1.14 | 0.85 | 0.34 | 0.39 | 0.31 | 1.44 | 0.33 | 0.37 | 1.56 | 0.44 | 1.58 | 1.51 |
| 4.75 | 0.79 | 1.28 | 1.15 | 1.08 | 0.91 | 0.29 | 0.45 | 0.43 | 1.44 | 0.36 | 0.36 | 1.40 | 0.31 | 1.46 | 1.39 |
| 4.85 | 0.85 | 1.10 | 1.07 | 1.07 | 0.96 | 0.38 | 0.39 | 0.41 | 1.21 | 0.49 | 0.35 | 1.19 | 0.32 | 1.28 | 1.40 |
| 4.95 | 0.87 | 1.09 | 1.02 | 0.99 | 1.01 | 0.38 | 0.40 | 0.42 | 1.04 | 0.45 | 0.45 | 1.06 | 0.33 | 1.13 | 1.36 |
| 5.05 | 0.95 | 0.97 | 1.00 | 0.96 | 1.06 | 0.39 | 0.47 | 0.53 | 0.99 | 0.41 | 0.42 | 0.98 | 0.37 | 0.94 | 1.28 |
| 5.15 | 0.99 | 0.94 | 0.88 | 0.96 | 1.14 | 0.50 | 0.60 | 0.63 | 0.93 | 0.55 | 0.60 | 0.86 | 0.50 | 0.92 | 1.23 |
| 5.25 | 1.04 | 0.83 | 0.88 | 0.89 | 1.21 | 0.57 | 0.61 | 0.54 | 0.78 | 0.50 | 0.61 | 0.81 | 0.50 | 0.80 | 1.21 |
| 5.35 | 1.08 | 0.84 | 0.87 | 0.88 | 1.23 | 0.61 | 0.76 | 0.59 | 0.80 | 0.56 | 0.73 | 0.77 | 0.55 | 0.74 | 1.11 |
| 5.45 | 1.09 | 0.82 | 0.80 | 0.88 | 1.24 | 0.73 | 0.84 | 0.73 | 0.72 | 0.64 | 0.71 | 0.70 | 0.65 | 0.64 | 1.12 |
| 5.55 | 1.11 | 0.81 | 0.85 | 0.85 | 1.25 | 0.85 | 0.86 | 0.76 | 0.71 | 0.89 | 0.81 | 0.71 | 0.77 | 0.72 | 0.97 |
| 5.65 | 1.12 | 0.80 | 0.86 | 0.91 | 1.22 | 0.82 | 1.01 | 0.81 | 0.71 | 0.83 | 0.91 | 0.68 | 0.80 | 0.69 | 0.92 |
| 5.75 | 1.10 | 0.82 | 0.82 | 0.90 | 1.19 | 0.86 | 0.95 | 0.91 | 0.71 | 0.98 | 0.90 | 0.68 | 0.65 | 0.62 | 0.94 |
| 5.85 | 1.09 | 0.82 | 0.84 | 0.94 | 1.12 | 0.91 | 1.01 | 1.06 | 0.73 | 0.91 | 0.82 | 0.70 | 0.90 | 0.63 | 0.89 |
| 5.95 | 1.07 | 0.85 | 0.88 | 0.95 | 1.09 | 1.04 | 1.10 | 1.03 | 0.75 | 1.00 | 1.05 | 0.68 | 1.03 | 0.64 | 0.89 |

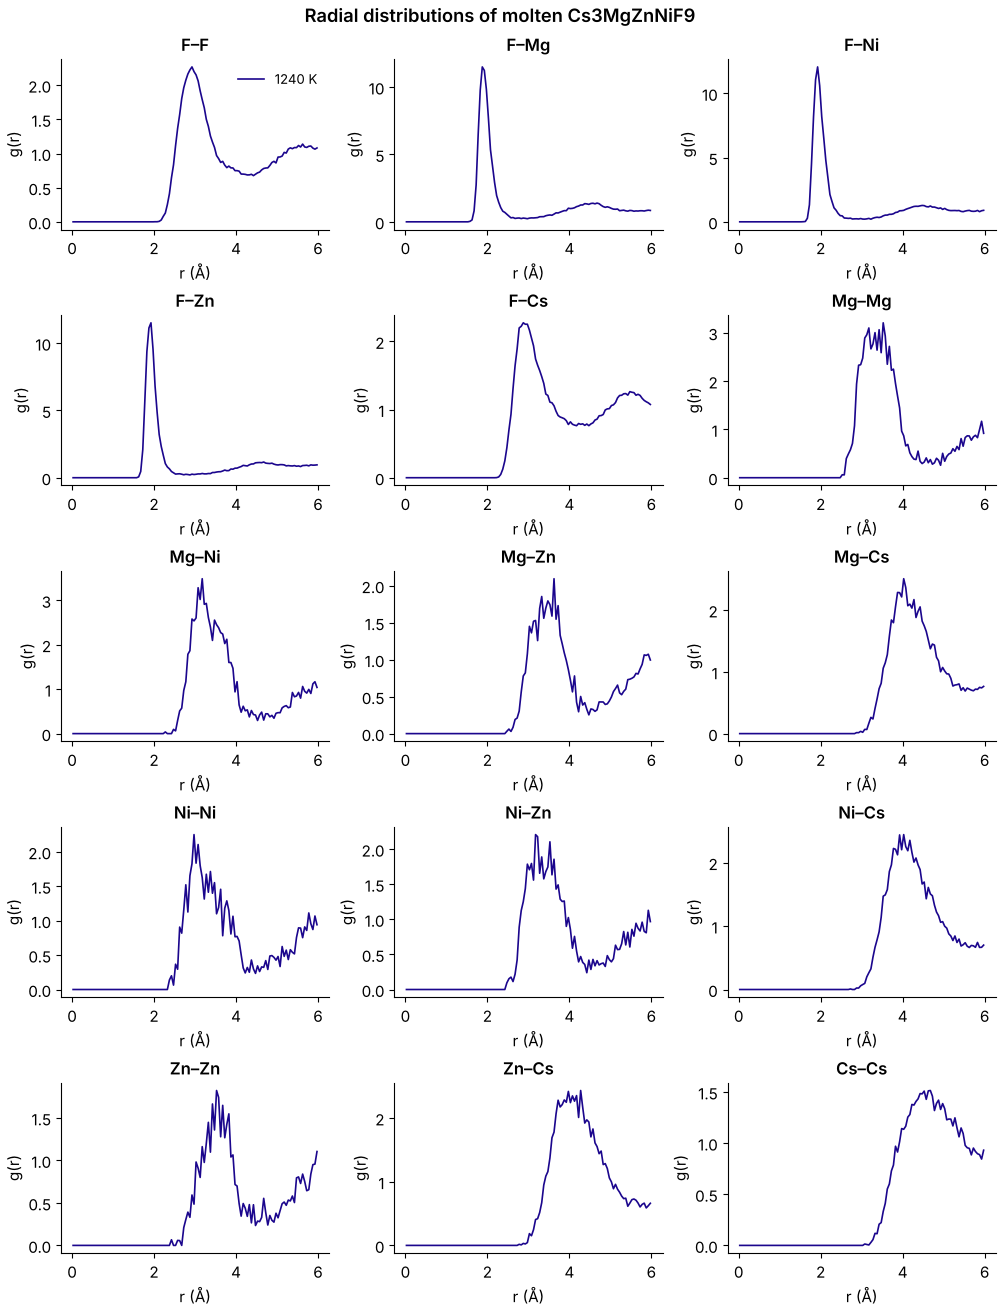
The radial distribution of each pair of elements in molten Cs3MgZnNiF9, at 1240 K.

The number of neighbours is the integral of 4πr²ρ g(r) out to the minimum after the first peak, on the finer steps. A peak under 0.8 doesn't count, and a pair is left out unless g(r), smoothed, then falls to under 1 and under 0.6 of the peak within the range gathered.

| T (K) | Pair | Peak (Å) | Height | Minimum (Å) | Of the second round the first | Of the first round the second |
| --- | --- | --- | --- | --- | --- | --- |
| 1240 | F–F | 2.93 | 2.3 | 4.35 | 8.13 | 8.13 |
| 1240 | F–Mg | 1.88 | 11.5 | 2.95 | 0.56 | 5.00 |
| 1240 | F–Ni | 1.93 | 12.1 | 3.05 | 0.56 | 5.07 |
| 1240 | F–Zn | 1.93 | 11.5 | 2.90 | 0.50 | 4.48 |
| 1240 | F–Cs | 2.88 | 2.3 | 4.20 | 2.55 | 7.66 |
| 1240 | Mg–Mg | 3.18 | 3.1 | 4.75 | 1.38 | 1.38 |
| 1240 | Mg–Ni | 3.18 | 3.5 | 4.55 | 1.31 | 1.31 |
| 1240 | Mg–Zn | 3.62 | 2.1 | 4.55 | 0.83 | 0.83 |
| 1240 | Mg–Cs | 4.03 | 2.5 | 5.75 | 6.74 | 2.25 |
| 1240 | Ni–Ni | 2.98 | 2.2 | 4.55 | 0.85 | 0.85 |
| 1240 | Ni–Zn | 3.18 | 2.2 | 4.45 | 0.91 | 0.91 |
| 1240 | Ni–Cs | 4.03 | 2.4 | 5.70 | 6.81 | 2.27 |
| 1240 | Zn–Zn | 3.53 | 1.8 | 4.55 | 0.71 | 0.71 |

## Diffusion

The mean squared displacement of F, in Å²:

| Time (ps) | 1240 K |
| --- | --- |
| 0.1 | 0.60 |
| 0.2 | 1.14 |
| 0.3 | 1.62 |
| 0.4 | 2.04 |
| 0.7 | 3.15 |
| 1.2 | 4.71 |
| 1.9 | 6.59 |
| 3.1 | 9.43 |
| 5.0 | 13.49 |
| 7.5 | 18.76 |
| 10.0 | 23.78 |
| 12.5 | 28.86 |
| 15.0 | 33.96 |
| 17.5 | 39.08 |
| 20.0 | 44.37 |

The mean squared displacement of Mg, in Å²:

| Time (ps) | 1240 K |
| --- | --- |
| 0.1 | 0.28 |
| 0.2 | 0.53 |
| 0.3 | 0.75 |
| 0.4 | 0.95 |
| 0.7 | 1.49 |
| 1.2 | 2.22 |
| 1.9 | 3.10 |
| 3.1 | 4.51 |
| 5.0 | 6.61 |
| 7.5 | 9.46 |
| 10.0 | 12.27 |
| 12.5 | 15.06 |
| 15.0 | 18.19 |
| 17.5 | 21.01 |
| 20.0 | 24.68 |

The mean squared displacement of Ni, in Å²:

| Time (ps) | 1240 K |
| --- | --- |
| 0.1 | 0.24 |
| 0.2 | 0.51 |
| 0.3 | 0.75 |
| 0.4 | 0.98 |
| 0.7 | 1.57 |
| 1.2 | 2.39 |
| 1.9 | 3.41 |
| 3.1 | 4.99 |
| 5.0 | 7.44 |
| 7.5 | 10.72 |
| 10.0 | 14.31 |
| 12.5 | 18.05 |
| 15.0 | 21.59 |
| 17.5 | 25.24 |
| 20.0 | 29.62 |

The mean squared displacement of Zn, in Å²:

| Time (ps) | 1240 K |
| --- | --- |
| 0.1 | 0.25 |
| 0.2 | 0.55 |
| 0.3 | 0.82 |
| 0.4 | 1.08 |
| 0.7 | 1.72 |
| 1.2 | 2.63 |
| 1.9 | 3.83 |
| 3.1 | 5.67 |
| 5.0 | 8.64 |
| 7.5 | 12.89 |
| 10.0 | 16.16 |
| 12.5 | 20.01 |
| 15.0 | 23.27 |
| 17.5 | 27.60 |
| 20.0 | 30.81 |

The mean squared displacement of Cs, in Å²:

| Time (ps) | 1240 K |
| --- | --- |
| 0.1 | 0.21 |
| 0.2 | 0.66 |
| 0.3 | 1.14 |
| 0.4 | 1.58 |
| 0.7 | 2.58 |
| 1.2 | 4.02 |
| 1.9 | 5.89 |
| 3.1 | 9.10 |
| 5.0 | 13.98 |
| 7.5 | 20.58 |
| 10.0 | 27.17 |
| 12.5 | 33.14 |
| 15.0 | 39.19 |
| 17.5 | 45.02 |
| 20.0 | 51.21 |

D is a sixth of the slope between a tenth and four tenths of the run, with an error from resampling the atoms. The table has it in 10⁻⁵ cm²/s, which is a tenth of an Å²/ps.

| Element | 1240 K |
| --- | --- |
| F | 3.42 ± 0.17 |
| Mg | 1.98 ± 0.34 |
| Ni | 2.45 ± 0.42 |
| Zn | 2.45 ± 0.29 |
| Cs | 4.11 ± 0.33 |

## Ionic conductivity

If the ions moved independently with their nominal charges, σ would be Σ N q² D / (V kT), which is 16.02 S/cm when q is in e, D in Å²/ps, V in Å³ and kT in eV. At 1240 K that is 16.02 × (216 × 1² × 0.3415 + 24 × 2² × 0.1982 + 24 × 2² × 0.2449 + 24 × 2² × 0.2453 + 72 × 1² × 0.4110)/(8832 × 0.1069) = 2.88 S/cm. Ions that are bound in a complex move together and carry less. So the second value uses the growth of the squared total dipole, Σ q r, between 1 and 3 ps, in the place of 6 t Σ N q² D. Its error is from five blocks.

| T (K) | Independent (S/cm) | Dipole's growth over 6 t V (e²/Å ps) | Together (S/cm) |
| --- | --- | --- | --- |
| 1240 | 2.88 ± 0.12 | 8.38e-3 ± 1.29e-3 | 1.26 ± 0.19 |

## Viscosity

The viscosity is V/kT times the integral of a shear stress's correlation with itself. Five independent shear stresses were followed, each in two halves of the run, and the error is the standard error of those ten. The table has the integral in mPa s against its upper limit.

| Limit (ps) | 1240 K |
| --- | --- |
| 0.2 | 0.94 ± 0.04 |
| 0.4 | 1.19 ± 0.07 |
| 0.6 | 1.40 ± 0.10 |
| 0.8 | 1.53 ± 0.13 |
| 1.0 | 1.61 ± 0.15 |
| 1.2 | 1.71 ± 0.19 |
| 1.4 | 1.71 ± 0.22 |
| 1.6 | 1.80 ± 0.26 |
| 1.8 | 1.86 ± 0.30 |
| 2.0 | 1.85 ± 0.33 |
| 2.2 | 1.85 ± 0.34 |
| 2.4 | 1.88 ± 0.35 |
| 2.6 | 1.89 ± 0.33 |
| 2.8 | 1.92 ± 0.33 |
| 3.0 | 1.96 ± 0.35 |
| 3.2 | 1.99 ± 0.38 |
| 3.4 | 2.02 ± 0.39 |
| 3.6 | 2.04 ± 0.40 |
| 3.8 | 2.09 ± 0.42 |
| 4.0 | 2.13 ± 0.46 |

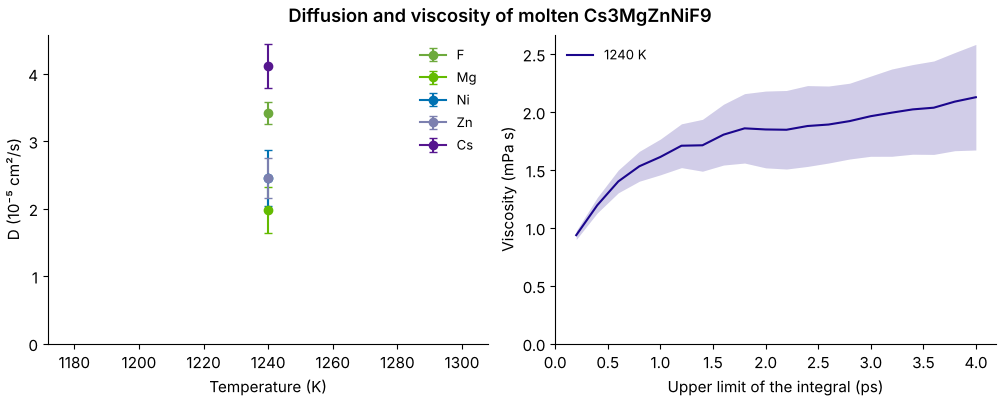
Each element's diffusion coefficient in molten Cs3MgZnNiF9 at the one temperature that was kept (left), and the Green–Kubo integral of its shear stress with its standard error (right). Its noise grows with the limit, so a viscosity is read from the first stretch that rises by under 15%, if there is one, and leaves out any later drift.

Noise grows with the limit, so the value taken is the mean over the first stretch, from 0.6, 1, 1.4 or 2 ps to twice that, in which the integral rises by under 15%. Half that stretch's change is added to its error in quadrature. Failing such a stretch the last is used, and gives only a lower limit if the rise is larger than the error. At 1240 K it is 1.76 ± 0.27 mPa s, from 1 to 2 ps.
